# The vibrations of KEr3Te3Br18Cl4

The nominal charges in KEr3Te3Br18Cl4 are K +1, Er +3, Te +4, Br -1 and Cl -1. These are the harmonic vibrations of its low states, in a learned interatomic potential.

## S1, at 0.0 meV/atom

Harmonic phonons, in a supercell of 116 atoms: the mean frequency is 3.38 THz and the highest 8.03 THz.
This small supercell only interpolates most wave vectors, so imaginary modes in it are weak evidence of instability. They came out at q = (0, 0.5, 0.5), 0.35i THz (its cell is too large to follow).
On the mesh, 0.1% of the modes came out below 0.3i THz. Imaginary modes count as real in what follows.
The zero-point energy is 21.0 meV/atom. The vibrational free energy is -66.1 meV/atom at 300 K and -457.4 at 900 K, with entropies of 5.66 and 8.91 k per atom.

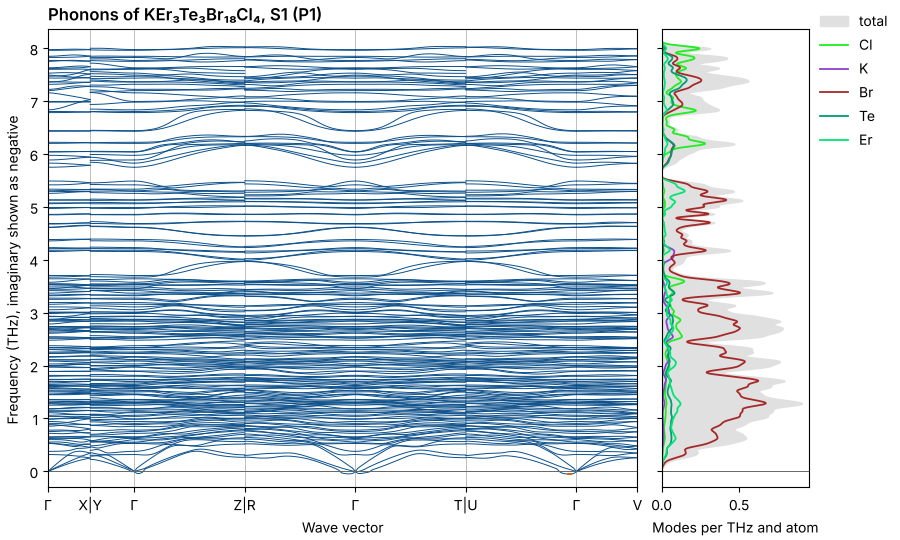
The phonon dispersion of S1, the lowest state, and its density of states by element, from finite displacements in a supercell of 928 atoms in the learned potential, with no splitting of longitudinal and transverse optical modes at Γ. No branch is imaginary by more than 0.1i THz. The search's smaller supercell had given 0.35i THz at q = (0, 0.5, 0.5), which this one doesn't bear out. The top tenth of the frequency range, which ends near 8.1 THz, is 38% Cl, 34% Br and 22% Te by kinetic energy, and the lowest 15% of the modes are 70% Br.

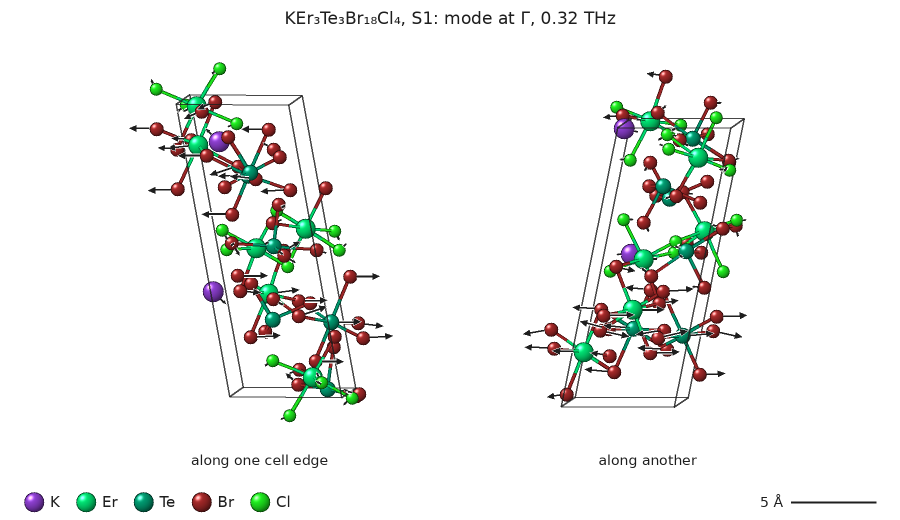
The lowest optical mode at Γ, in S1: 0.32 THz (11 cm⁻¹). By kinetic energy it is 65% Br, 18% Er and 16% Te. The arrows give the atoms' displacements, much enlarged and seen along two edges of the cell. Those under 15% of the largest are left out.

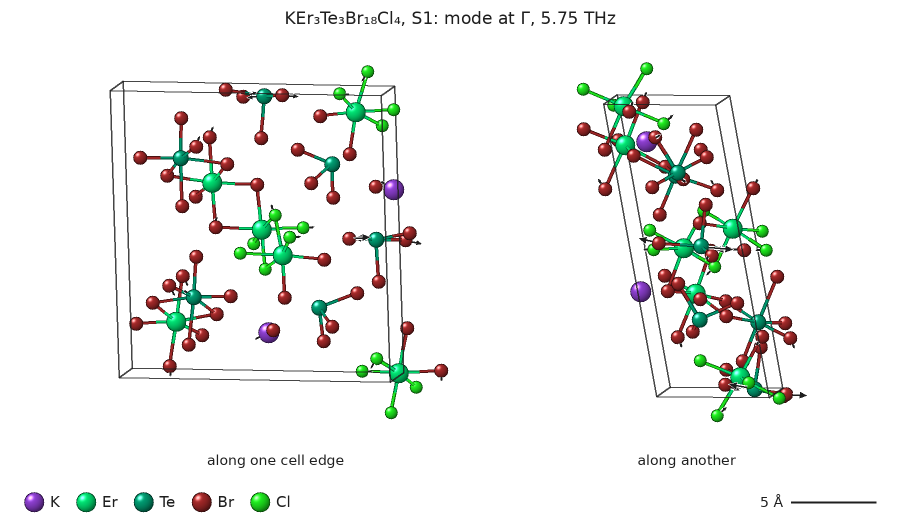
The mode at Γ in which Te carries most of the motion, in S1: 5.75 THz (192 cm⁻¹). By kinetic energy it is 51% Te and 43% Br. The arrows give the atoms' displacements, much enlarged and seen along two edges of the cell. Those under 15% of the largest are left out.

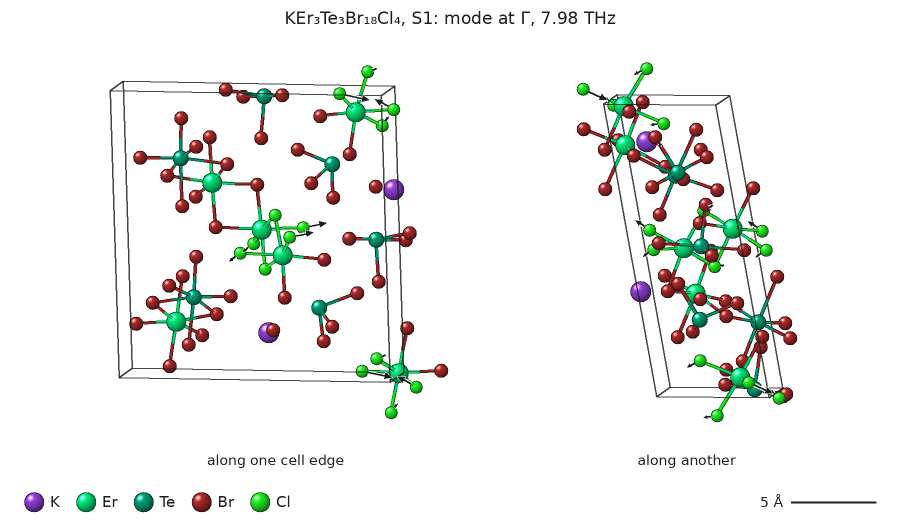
The highest mode at Γ, in S1: 7.98 THz (266 cm⁻¹). By kinetic energy it is 81% Cl. The arrows give the atoms' displacements, much enlarged and seen along two edges of the cell. Those under 15% of the largest are left out.

## S101, at +2.5 meV/atom

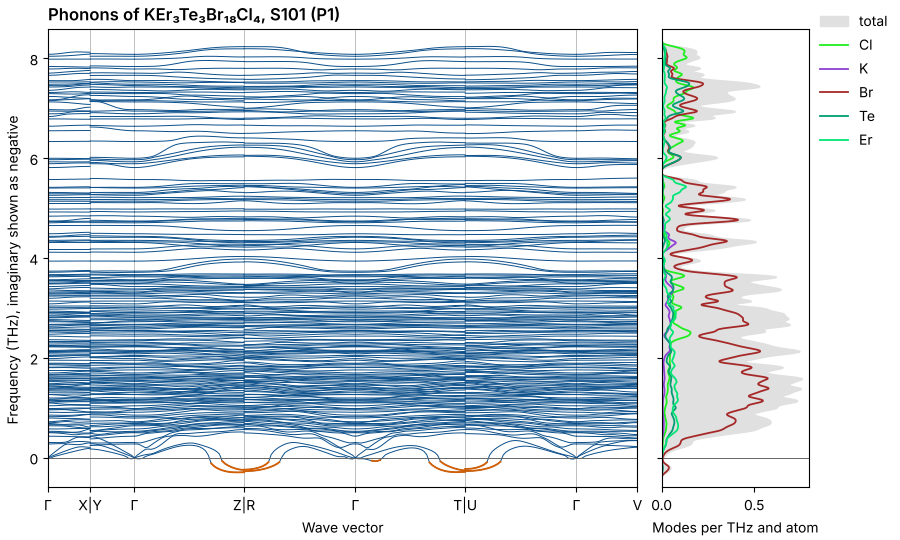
The phonon dispersion of S101, at +2.5 meV/atom, and its density of states by element, from finite displacements in a supercell of 928 atoms in the learned potential, with no splitting of longitudinal and transverse optical modes at Γ. The softest mode is 0.30i THz, too little to call it unstable. The top tenth of the frequency range, which ends near 8.3 THz, is 44% Cl, 29% Br and 20% Te by kinetic energy, and the lowest 15% of the modes are 69% Br.
